# Infrared spectrum and reflectivity: GdTlSnS4, polymorph S1

The nominal charges in GdTlSnS4 are Gd +3, Tl +1, Sn +4 and S -2.

## The lines

A vibration absorbs infrared light if it moves charge. Its dipole p is the sum over the atoms of the Born charge times the mass-weighted eigenvector over the root of the mass. The modes are from r²SCAN+rVV10 with a Hubbard U of 3.8 eV on Gd and the Born charges from HSE06, both in our DFT code. A line's strength, averaged over directions, is 974.88 |p|² in km/mol of cells, with p in e/√amu. For the strongest, at 209 cm⁻¹ (B1), that is 974.88 × 1.85734 = 1810.7 km/mol, or 452.7 for each of the cell's 4 formula units.

The log of the vibrations tells of the spins and the U.

| cm⁻¹ | µm | Symmetry | Strength (km/mol per formula unit) | Share of all (%) | Share along x, y, z (%) | Kinetic energy and motion |
| --- | --- | --- | --- | --- | --- | --- |
| 16.2 | 618.5 | B2 (∥ b) | 0.755 | 0.0 | 0 0 100 | Tl 70%, Sn 15% |
| 24.8 | 402.7 | A1 (∥ c) | 0.0059 | 0.0 | 100 0 0 | Tl 56%, S 18% |
| 27.7 | 360.6 | B1 (∥ a) | 2.62 | 0.1 | 0 100 0 | Tl 63%, Gd 17% |
| 31.6 | 316.3 | B1 (∥ a) | 0.121 | 0.0 | 0 100 0 | Tl 90% |
| 34.4 | 290.3 | A1 (∥ c) | 1.90 | 0.1 | 100 0 0 | Tl 77% |
| 40.7 | 245.8 | B2 (∥ b) | 0.965 | 0.0 | 0 0 100 | Tl 86% |
| 44.0 | 227.1 | A1 (∥ c) | 1.54 | 0.1 | 100 0 0 | Tl 76% |
| 45.6 | 219.1 | B2 (∥ b) | 0.0129 | 0.0 | 0 0 100 | Tl 70% |
| 51.7 | 193.4 | B1 (∥ a) | 1.97 | 0.1 | 0 100 0 | Sn 68%, S 19% |
| 51.8 | 193.1 | B2 (∥ b) | 48.3 | 1.6 | 0 0 100 | Tl 55%, Sn 17%, S 15% |
| 52.9 | 189.0 | A1 (∥ c) | 0.869 | 0.0 | 100 0 0 | Tl 62%, Gd 15% |
| 58.7 | 170.2 | B2 (∥ b) | 10.9 | 0.4 | 0 0 100 | Gd 49%, Tl 32% |
| 63.8 | 156.7 | A1 (∥ c) | 2.83 | 0.1 | 100 0 0 | Sn 39%, Gd 26%, S 23% |
| 68.9 | 145.1 | A1 (∥ c) | 6.02 | 0.2 | 100 0 0 | Tl 33%, S 28%, Gd 23% |
| 73.3 | 136.5 | B2 (∥ b) | 2.61 | 0.1 | 0 0 100 | Sn 50%, S 23%, Gd 16% |
| 76.9 | 130.1 | A1 (∥ c) | 15.3 | 0.5 | 100 0 0 | Sn 29%, S 25%, Tl 24% |
| 77.4 | 129.2 | B1 (∥ a) | 2.82 | 0.1 | 0 100 0 | Sn 51%, Gd 32%, S 17% |
| 85.5 | 116.9 | B1 (∥ a) | 0.477 | 0.0 | 0 100 0 | Gd 75%, S 17% |
| 85.8 | 116.5 | A1 (∥ c) | 10.8 | 0.4 | 100 0 0 | Sn 32%, S 28%, Gd 28% |
| 86.3 | 115.8 | B2 (∥ b) | 22.0 | 0.7 | 0 0 100 | Sn 38%, Tl 28%, S 25% |
| 91.7 | 109.1 | B2 (∥ b) | 20.9 | 0.7 | 0 0 100 | Sn 41%, S 34%, Gd 23% |
| 97.1 | 103.0 | A1 (∥ c) | 65.7 | 2.2 | 100 0 0 | Gd 60%, S 29% |
| 110.0 | 90.9 | B1 (∥ a) | 67.0 | 2.2 | 0 100 0 | S 91% |
| 110.4 | 90.5 | B2 (∥ b) | 4.04 | 0.1 | 0 0 100 | Gd 49%, S 31%, Sn 18% |
| 110.7 | 90.3 | A1 (∥ c) | 0.563 | 0.0 | 100 0 0 | S 57%, Sn 31% |
| 118.1 | 84.6 | B2 (∥ b) | 18.9 | 0.6 | 0 0 100 | S 60%, Sn 21%, Gd 18% |
| 119.1 | 83.9 | A1 (∥ c) | 9.10 | 0.3 | 100 0 0 | S 44%, Gd 29%, Sn 24% |
| 122.3 | 81.8 | B2 (∥ b) | 7.55 | 0.3 | 0 0 100 | S 41%, Gd 36%, Sn 22% |
| 129.1 | 77.5 | B2 (∥ b) | 2.68 | 0.1 | 0 0 100 | Gd 78% |
| 132.7 | 75.4 | A1 (∥ c) | 16.5 | 0.6 | 100 0 0 | Gd 72%, S 25% |
| 143.1 | 69.9 | B1 (∥ a) | 42.6 | 1.4 | 0 100 0 | S 83%, Gd 16% |
| 145.0 | 69.0 | A1 (∥ c) | 36.7 | 1.2 | 100 0 0 | S 78% |
| 150.3 | 66.5 | B2 (∥ b) | 72.9 | 2.4 | 0 0 100 | S 71%, Gd 17% |
| 159.8 | 62.6 | A1 (∥ c) | 5.69 | 0.2 | 100 0 0 | S 62%, Sn 29% |
| 166.2 | 60.2 | B2 (∥ b) | 102 | 3.4 | 0 0 100 | S 83% |
| 177.0 | 56.5 | A1 (∥ c) | 20.9 | 0.7 | 100 0 0 | S 75%, Gd 20% |
| 186.3 | 53.7 | B2 (∥ b) | 3.38 | 0.1 | 0 0 100 | S 86% |
| 199.7 | 50.1 | B1 (∥ a) | 173 | 5.8 | 0 100 0 | S 90% |
| 199.7 | 50.1 | A1 (∥ c) | 186 | 6.2 | 100 0 0 | S 89% |
| 209.0 | 47.9 | B1 (∥ a) | 453 | 15.2 | 0 100 0 | S 84% |
| 212.5 | 47.1 | B1 (∥ a) | 52.5 | 1.8 | 0 100 0 | S 95% |
| 216.1 | 46.3 | B2 (∥ b) | 32.2 | 1.1 | 0 0 100 | S 84% |
| 217.0 | 46.1 | A1 (∥ c) | 196 | 6.6 | 100 0 0 | S 89% |
| 229.4 | 43.6 | B2 (∥ b) | 14.5 | 0.5 | 0 0 100 | S 95% |
| 234.7 | 42.6 | B1 (∥ a) | 111 | 3.7 | 0 100 0 | S 97%; stretches Sn–S |
| 241.6 | 41.4 | B2 (∥ b) | 266 | 8.9 | 0 0 100 | S 86% |
| 252.9 | 39.5 | A1 (∥ c) | 64.1 | 2.1 | 100 0 0 | S 95% |
| 259.7 | 38.5 | A1 (∥ c) | 99.1 | 3.3 | 100 0 0 | S 88% |
| 264.5 | 37.8 | A1 (∥ c) | 2.35 | 0.1 | 100 0 0 | S 95% |
| 265.1 | 37.7 | B1 (∥ a) | 25.4 | 0.8 | 0 100 0 | S 89%; stretches Sn–S |
| 269.9 | 37.1 | B2 (∥ b) | 47.1 | 1.6 | 0 0 100 | S 89%; stretches Sn–S |
| 280.0 | 35.7 | B2 (∥ b) | 42.4 | 1.4 | 0 0 100 | S 93%; stretches Sn–S |
| 291.4 | 34.3 | B2 (∥ b) | 2.58 | 0.1 | 0 0 100 | S 94% |
| 291.8 | 34.3 | B1 (∥ a) | 136 | 4.6 | 0 100 0 | S 81%, Sn 19%; stretches Sn–S |
| 293.8 | 34.0 | A1 (∥ c) | 107 | 3.6 | 100 0 0 | S 87%; stretches Sn–S |
| 302.1 | 33.1 | A1 (∥ c) | 4.44 | 0.1 | 100 0 0 | S 80%, Sn 18%; stretches Sn–S |
| 303.5 | 33.0 | B2 (∥ b) | 80.3 | 2.7 | 0 0 100 | S 86%; stretches Sn–S |
| 316.8 | 31.6 | A1 (∥ c) | 43.0 | 1.4 | 100 0 0 | S 91%; stretches Sn–S |
| 318.9 | 31.4 | B2 (∥ b) | 0.334 | 0.0 | 0 0 100 | S 92%; stretches Sn–S |
| 321.2 | 31.1 | B2 (∥ b) | 57.1 | 1.9 | 0 0 100 | S 94%; stretches Sn–S |
| 327.3 | 30.6 | A1 (∥ c) | 0.824 | 0.0 | 100 0 0 | S 95% |
| 330.1 | 30.3 | A1 (∥ c) | 0.765 | 0.0 | 100 0 0 | S 95%; stretches Sn–S |
| 336.9 | 29.7 | B2 (∥ b) | 34.0 | 1.1 | 0 0 100 | S 90%; stretches Sn–S |
| 356.6 | 28.0 | A1 (∥ c) | 14.1 | 0.5 | 100 0 0 | S 81%, Sn 19%; stretches Sn–S |
| 364.1 | 27.5 | B2 (∥ b) | 68.5 | 2.3 | 0 0 100 | S 80%, Sn 19%; stretches Sn–S |
| 375.1 | 26.7 | A1 (∥ c) | 41.9 | 1.4 | 100 0 0 | S 79%, Sn 21%; stretches Sn–S |
| 377.8 | 26.5 | B2 (∥ b) | 0.215 | 0.0 | 0 0 100 | S 77%, Sn 23%; stretches Sn–S |

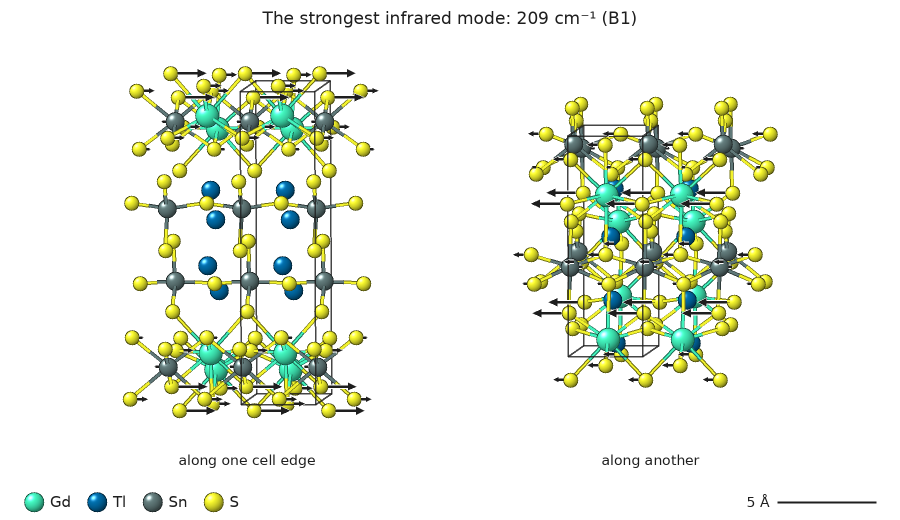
The strongest infrared mode of polymorph S1 of GdTlSnS4, at 209 cm⁻¹ (B1). Its kinetic energy and motion: S 84%. The arrows give the atoms' displacements, much enlarged and seen along two edges of the cell. Those under 15% of the largest are left out.

## The spectrum

A line's oscillator tensor is S(αβ) = 4π(e²/4πε₀) p(α) p(β)/V, with e²/4πε₀ = 14.400 eV Å and V = 680.15 Å³, times 521.47² to put it in cm⁻². With ε∞, from the permittivity's run, in the last row:

| cm⁻¹ | S xx | yy | zz | yz | xz | xy |
| --- | --- | --- | --- | --- | --- | --- |
| 16.2 | 0 | 0 | 224 | 0 | 0 | 0 |
| 24.8 | 2 | 0 | 0 | 0 | 0 | 0 |
| 27.7 | 0 | 778 | 0 | 0 | 0 | 0 |
| 31.6 | 0 | 36 | 0 | 0 | 0 | 0 |
| 34.4 | 563 | 0 | 0 | 0 | 0 | 0 |
| 40.7 | 0 | 0 | 286 | 0 | 0 | 0 |
| 44.0 | 458 | 0 | 0 | 0 | 0 | 0 |
| 45.6 | 0 | 0 | 4 | 0 | 0 | 0 |
| 51.7 | 0 | 585 | 0 | 0 | 0 | 0 |
| 51.8 | 0 | 0 | 14346 | 0 | -4 | 0 |
| 52.9 | 258 | 0 | 0 | 0 | 0 | 0 |
| 58.7 | 0 | 0 | 3226 | 0 | -1 | 0 |
| 63.8 | 840 | 0 | 0 | 0 | 0 | 0 |
| 68.9 | 1788 | 0 | 0 | 0 | 0 | 0 |
| 73.3 | 0 | 0 | 776 | 0 | 0 | 0 |
| 76.9 | 4548 | 0 | 0 | 0 | 1 | 0 |
| 77.4 | 0 | 837 | 0 | 0 | 0 | 0 |
| 85.5 | 0 | 142 | 0 | 0 | 0 | 0 |
| 85.8 | 3209 | 0 | 0 | 0 | 1 | 0 |
| 86.3 | 0 | 0 | 6520 | 0 | -2 | 0 |
| 91.7 | 0 | 0 | 6218 | 0 | -2 | 0 |
| 97.1 | 19491 | 0 | 0 | 0 | 5 | 0 |
| 110.0 | 0 | 19893 | 0 | 0 | 0 | 0 |
| 110.4 | 0 | 0 | 1200 | 0 | 0 | 0 |
| 110.7 | 167 | 0 | 0 | 0 | 0 | 0 |
| 118.1 | 0 | 0 | 5601 | 0 | -1 | 0 |
| 119.1 | 2701 | 0 | 0 | 0 | 1 | 0 |
| 122.3 | 0 | 0 | 2241 | 0 | -1 | 0 |
| 129.1 | 0 | 0 | 796 | 0 | 0 | 0 |
| 132.7 | 4890 | 0 | 0 | 0 | 1 | 0 |
| 143.1 | 0 | 12643 | 0 | 0 | 0 | 0 |
| 145.0 | 10903 | 0 | 0 | 0 | 3 | 0 |
| 150.3 | 0 | 0 | 21635 | 0 | -6 | 0 |
| 159.8 | 1690 | 0 | 0 | 0 | 0 | 0 |
| 166.2 | 0 | 0 | 30388 | 0 | -8 | 0 |
| 177.0 | 6215 | 0 | 0 | 0 | 2 | 0 |
| 186.3 | 0 | 0 | 1004 | 0 | 0 | 0 |
| 199.7 | 0 | 51339 | 0 | 0 | 0 | 0 |
| 199.7 | 55343 | 0 | 0 | 0 | 15 | 0 |
| 209.0 | 0 | 134372 | 0 | 0 | 0 | 0 |
| 212.5 | 0 | 15596 | 0 | 0 | 0 | 0 |
| 216.1 | 0 | 0 | 9549 | 0 | -3 | 0 |
| 217.0 | 58067 | 0 | 0 | 0 | 15 | 0 |
| 229.4 | 0 | 0 | 4294 | 0 | -1 | 0 |
| 234.7 | 0 | 32885 | 0 | 0 | 0 | 0 |
| 241.6 | 0 | 0 | 79051 | 0 | -21 | 0 |
| 252.9 | 19021 | 0 | 0 | 0 | 5 | 0 |
| 259.7 | 29428 | 0 | 0 | 0 | 8 | 0 |
| 264.5 | 697 | 0 | 0 | 0 | 0 | 0 |
| 265.1 | 0 | 7527 | 0 | 0 | 0 | 0 |
| 269.9 | 0 | 0 | 13976 | 0 | -4 | 0 |
| 280.0 | 0 | 0 | 12578 | 0 | -3 | 0 |
| 291.4 | 0 | 0 | 765 | 0 | 0 | 0 |
| 291.8 | 0 | 40367 | 0 | 0 | 0 | 0 |
| 293.8 | 31698 | 0 | 0 | 0 | 8 | 0 |
| 302.1 | 1317 | 0 | 0 | 0 | 0 | 0 |
| 303.5 | 0 | 0 | 23843 | 0 | -6 | 0 |
| 316.8 | 12777 | 0 | 0 | 0 | 3 | 0 |
| 318.9 | 0 | 0 | 99 | 0 | 0 | 0 |
| 321.2 | 0 | 0 | 16955 | 0 | -4 | 0 |
| 327.3 | 245 | 0 | 0 | 0 | 0 | 0 |
| 330.1 | 227 | 0 | 0 | 0 | 0 | 0 |
| 336.9 | 0 | 0 | 10102 | 0 | -3 | 0 |
| 356.6 | 4192 | 0 | 0 | 0 | 1 | 0 |
| 364.1 | 0 | 0 | 20327 | 0 | -5 | 0 |
| 375.1 | 12423 | 0 | 0 | 0 | 3 | 0 |
| 377.8 | 0 | 0 | 64 | 0 | 0 | 0 |
| ε∞ | 7.218 | 6.965 | 6.981 | 0.000 | 0.000 | 0.000 |

Each line is a damped oscillator, which adds S/(ω₀² − ω² − iγω) to ε∞. A harmonic calculation gives no γ, so for drawing and tabulating the curves it is set to 3 cm⁻¹ plus 2% of ω₀, which is a setting and not a result. The peaks' heights rest on that, and their areas don't. With the complex index N = √ε, the reflectivity at normal incidence is |(N − 1)/(N + 1)|² and the absorption coefficient is 4πω Im N, with ω in cm⁻¹. Where a line is strong enough for its longitudinal frequency to lie well above it compared with the damping, the real part of the permittivity along its polarisation is negative over much of the range between the two, so light of that polarisation is strongly reflected there (a reststrahlen band), with a peak reflectivity that depends on the assumed damping.

| cm⁻¹ | ε xx (real, imaginary) | ε yy (real, imaginary) | ε zz (real, imaginary) | Reflectivity along x, y, z (%) | Mean absorption (cm⁻¹) |
| --- | --- | --- | --- | --- | --- |
| 4 | 17.16, 0.02 | 16.57, 0.03 | 21.61, 0.10 | 37.3 36.7 41.7 | 0.280 |
| 8 | 17.22, 0.05 | 16.66, 0.06 | 21.95, 0.25 | 37.4 36.8 42.0 | 1.34 |
| 12 | 17.33, 0.07 | 16.83, 0.11 | 22.78, 0.74 | 37.5 37.0 42.7 | 5.03 |
| 16 | 17.50, 0.11 | 17.15, 0.21 | 21.85, 4.39 | 37.7 37.3 42.5 | 33.9 |
| 20 | 17.74, 0.16 | 17.75, 0.45 | 20.61, 0.94 | 38.0 38.0 40.9 | 14.8 |
| 24 | 18.12, 0.27 | 19.20, 1.57 | 21.96, 0.60 | 38.4 39.6 42.0 | 27.7 |
| 28 | 18.75, 0.50 | 14.82, 7.78 | 23.19, 0.69 | 39.0 38.1 43.1 | 130 |
| 32 | 20.04, 1.87 | 13.37, 1.53 | 24.73, 0.95 | 40.4 32.7 44.3 | 68.8 |
| 36 | 16.17, 2.87 | 14.65, 0.51 | 27.01, 1.57 | 36.7 34.3 45.9 | 86.3 |
| 40 | 17.84, 1.19 | 15.41, 0.34 | 30.10, 3.89 | 38.2 35.3 48.1 | 90.3 |
| 44 | 17.75, 3.18 | 16.04, 0.38 | 34.58, 5.20 | 38.5 36.1 50.6 | 159 |
| 48 | 17.62, 1.13 | 16.86, 0.84 | 47.66, 16.17 | 37.9 37.0 57.1 | 280 |
| 52 | 18.89, 1.72 | 15.52, 2.92 | 12.34, 69.07 | 39.3 35.9 69.4 | 1295 |
| 56 | 19.20, 1.23 | 15.19, 0.70 | -2.91, 17.82 | 39.5 35.0 55.2 | 814 |
| 60 | 21.25, 1.76 | 15.95, 0.39 | -3.90, 13.76 | 41.5 35.9 54.1 | 818 |
| 64 | 21.71, 4.89 | 16.52, 0.35 | 2.98, 4.09 | 42.5 36.6 20.4 | 425 |
| 68 | 22.33, 7.07 | 17.10, 0.42 | 8.26, 2.55 | 43.7 37.3 24.8 | 350 |
| 72 | 20.82, 5.25 | 17.84, 0.67 | 11.78, 3.56 | 41.9 38.1 31.4 | 351 |
| 76 | 22.81, 13.19 | 18.52, 2.11 | 12.66, 2.86 | 46.8 39.0 32.2 | 629 |
| 80 | 15.25, 6.82 | 16.87, 1.47 | 16.83, 3.42 | 37.8 37.1 37.6 | 485 |
| 84 | 20.92, 7.95 | 17.99, 1.00 | 22.05, 10.17 | 43.1 38.3 44.8 | 714 |
| 88 | 17.69, 7.82 | 18.71, 0.92 | 9.90, 15.33 | 40.5 39.0 43.9 | 1127 |
| 92 | 25.76, 9.40 | 19.98, 0.99 | 4.30, 16.64 | 46.7 40.3 47.0 | 1372 |
| 96 | 26.07, 35.26 | 21.65, 1.42 | 3.19, 4.80 | 58.3 41.8 23.0 | 1716 |
| 100 | -7.46, 17.46 | 24.22, 2.48 | 7.37, 2.26 | 61.3 44.0 22.7 | 1801 |
| 104 | 0.68, 5.22 | 28.79, 5.83 | 10.25, 1.83 | 29.0 47.6 27.9 | 1019 |
| 108 | 5.76, 2.81 | 33.13, 22.47 | 12.79, 2.69 | 20.1 54.5 32.3 | 1267 |
| 112 | 8.79, 2.34 | -0.09, 21.90 | 13.30, 3.91 | 25.6 55.2 33.7 | 1988 |
| 116 | 11.53, 3.12 | 4.62, 5.85 | 15.94, 7.10 | 30.8 26.5 38.6 | 1221 |
| 120 | 9.97, 5.02 | 9.36, 2.68 | 9.21, 8.82 | 30.3 26.9 35.0 | 1275 |
| 124 | 11.25, 2.47 | 12.25, 1.78 | 8.13, 4.95 | 29.9 31.2 27.8 | 754 |
| 128 | 14.04, 3.04 | 14.45, 1.56 | 10.53, 3.09 | 34.2 34.2 29.2 | 578 |
| 132 | 14.17, 7.52 | 16.58, 1.80 | 11.96, 2.21 | 37.4 36.9 30.9 | 833 |
| 136 | 11.47, 4.54 | 19.18, 2.93 | 14.39, 2.03 | 31.8 39.8 34.3 | 717 |
| 140 | 15.10, 4.78 | 22.27, 7.88 | 17.26, 2.80 | 36.3 44.0 37.8 | 1035 |
| 144 | 14.50, 12.59 | 11.23, 14.37 | 21.35, 5.46 | 42.2 42.9 42.4 | 2407 |
| 148 | 5.64, 6.97 | 9.81, 4.64 | 24.84, 16.53 | 29.7 29.7 49.4 | 2227 |
| 152 | 8.58, 2.85 | 12.83, 2.23 | 4.60, 19.59 | 25.7 32.2 50.0 | 2276 |
| 156 | 11.10, 2.31 | 14.99, 1.58 | 7.63, 7.98 | 29.6 34.9 32.7 | 1212 |
| 160 | 11.84, 3.03 | 16.74, 1.40 | 14.63, 8.38 | 31.2 37.0 38.5 | 1114 |
| 164 | 12.77, 1.95 | 18.37, 1.40 | 18.49, 21.04 | 32.0 38.7 50.1 | 1798 |
| 168 | 14.72, 1.91 | 20.06, 1.54 | -6.12, 22.64 | 34.7 40.4 61.2 | 3001 |
| 172 | 16.92, 2.92 | 21.94, 1.79 | -4.63, 7.36 | 37.5 42.1 54.6 | 2252 |
| 176 | 17.42, 6.44 | 24.16, 2.20 | -0.04, 3.43 | 39.5 43.9 26.0 | 1695 |
| 180 | 15.16, 4.71 | 26.91, 2.85 | 2.94, 2.20 | 36.3 46.0 12.5 | 1114 |
| 184 | 18.15, 3.52 | 30.53, 3.96 | 4.97, 2.00 | 39.0 48.3 16.6 | 933 |
| 188 | 22.04, 4.50 | 35.59, 6.04 | 5.81, 1.82 | 42.7 51.2 18.5 | 1066 |
| 192 | 27.42, 8.02 | 43.16, 10.71 | 7.09, 1.27 | 47.3 54.9 21.1 | 1452 |
| 196 | 33.73, 20.15 | 53.27, 24.52 | 8.40, 1.14 | 53.9 59.9 24.0 | 2876 |
| 200 | 12.37, 41.31 | 40.62, 50.06 | 9.67, 1.19 | 61.5 63.7 26.6 | 6338 |
| 204 | -1.28, 18.82 | 38.73, 47.63 | 11.04, 1.42 | 54.0 63.0 29.1 | 5770 |
| 208 | 7.54, 11.55 | 24.41, 94.00 | 12.67, 2.02 | 38.7 72.6 31.9 | 7041 |
| 212 | 16.30, 16.23 | -41.26, 65.07 | 14.53, 3.86 | 46.0 80.4 35.2 | 8900 |
| 216 | 10.43, 36.27 | -36.63, 26.00 | 12.97, 7.48 | 59.6 83.7 36.2 | 10026 |
| 220 | -14.47, 23.16 | -23.26, 12.77 | 11.49, 4.78 | 69.6 83.0 32.0 | 9446 |
| 224 | -9.98, 9.08 | -13.66, 8.70 | 14.37, 4.15 | 69.1 76.8 35.1 | 7349 |
| 228 | -4.65, 4.82 | -6.18, 8.88 | 17.18, 6.22 | 58.3 59.0 39.2 | 5763 |
| 232 | -0.89, 3.28 | -1.82, 15.48 | 19.46, 8.29 | 32.5 51.9 42.2 | 5183 |
| 236 | 2.04, 2.72 | -13.27, 18.45 | 25.14, 15.03 | 14.3 69.0 48.8 | 6434 |
| 240 | 4.67, 2.76 | -13.89, 8.01 | 20.51, 36.94 | 17.7 78.3 58.9 | 7822 |
| 244 | 7.42, 3.56 | -9.85, 4.19 | -11.87, 30.66 | 24.5 79.9 67.9 | 8762 |
| 248 | 10.48, 6.22 | -6.73, 2.80 | -10.94, 11.91 | 32.4 77.4 68.3 | 7535 |
| 252 | 10.14, 12.79 | -4.32, 2.23 | -5.46, 5.90 | 40.9 69.8 59.8 | 6860 |
| 256 | 5.62, 14.27 | -2.26, 2.13 | -1.50, 3.84 | 43.2 51.9 38.2 | 5918 |
| 260 | -1.11, 16.82 | -0.41, 2.69 | 1.54, 3.28 | 52.2 26.7 18.0 | 5738 |
| 264 | -5.33, 8.60 | 0.08, 4.43 | 4.19, 4.00 | 56.4 28.8 20.6 | 5693 |
| 268 | -2.74, 4.22 | -1.15, 3.54 | 5.19, 7.01 | 47.6 35.1 29.7 | 5456 |
| 272 | -0.21, 2.67 | 0.18, 2.27 | 2.04, 7.09 | 24.7 19.3 31.7 | 4397 |
| 276 | 1.84, 2.17 | 1.91, 2.11 | 3.07, 5.74 | 11.4 11.0 26.4 | 3125 |
| 280 | 3.70, 2.23 | 3.79, 2.65 | 2.02, 7.09 | 14.1 15.7 31.8 | 3329 |
| 284 | 5.65, 2.96 | 6.02, 4.42 | 0.87, 4.35 | 20.1 24.0 25.1 | 3320 |
| 288 | 7.73, 5.29 | 7.53, 9.62 | 2.59, 2.87 | 27.9 35.6 15.0 | 3902 |
| 292 | 6.71, 11.23 | -0.69, 16.01 | 4.28, 2.79 | 38.2 50.9 17.0 | 6506 |
| 296 | -1.69, 10.50 | -7.15, 8.44 | 6.05, 3.53 | 46.7 62.3 22.1 | 7674 |
| 300 | -1.99, 5.16 | -5.47, 3.79 | 7.26, 6.50 | 42.1 66.5 29.6 | 6932 |
| 304 | -0.41, 3.17 | -3.63, 2.08 | 2.88, 9.53 | 28.0 66.3 36.8 | 6621 |
| 308 | 1.23, 2.50 | -2.31, 1.33 | 0.47, 5.47 | 14.4 62.6 30.6 | 5217 |
| 312 | 2.60, 3.14 | -1.34, 0.94 | 2.20, 3.58 | 16.3 54.8 18.5 | 4024 |
| 316 | 1.94, 4.97 | -0.60, 0.71 | 3.97, 4.07 | 24.8 40.8 20.7 | 4110 |
| 320 | -0.18, 3.59 | -0.01, 0.57 | 3.48, 6.47 | 27.5 19.6 28.4 | 4423 |
| 324 | 0.37, 1.87 | 0.48, 0.47 | 0.57, 5.22 | 15.3 4.9 29.4 | 3681 |
| 328 | 1.18, 1.22 | 0.89, 0.39 | 1.27, 3.11 | 5.9 1.1 17.8 | 2381 |
| 332 | 1.81, 0.88 | 1.25, 0.34 | 2.57, 2.94 | 4.3 0.8 15.4 | 1788 |
| 336 | 2.39, 0.68 | 1.56, 0.30 | 2.46, 3.99 | 5.5 1.5 20.1 | 1957 |
| 340 | 2.91, 0.60 | 1.84, 0.26 | 1.24, 3.03 | 7.3 2.5 17.5 | 1823 |
| 344 | 3.39, 0.60 | 2.08, 0.23 | 1.84, 1.79 | 9.2 3.4 9.1 | 1216 |
| 348 | 3.86, 0.70 | 2.31, 0.21 | 2.79, 1.38 | 11.0 4.3 9.0 | 947 |
| 352 | 4.28, 1.04 | 2.51, 0.19 | 3.71, 1.44 | 12.9 5.2 11.9 | 999 |
| 356 | 4.18, 1.58 | 2.70, 0.18 | 4.64, 2.03 | 13.6 6.0 15.9 | 1335 |
| 360 | 3.88, 1.34 | 2.87, 0.16 | 5.16, 3.73 | 12.2 6.7 21.1 | 1747 |
| 364 | 4.29, 1.12 | 3.03, 0.15 | 2.84, 5.73 | 13.1 7.3 26.5 | 2508 |
| 368 | 4.85, 1.46 | 3.18, 0.14 | 0.43, 3.66 | 15.3 7.9 24.0 | 2531 |
| 372 | 4.96, 2.59 | 3.32, 0.13 | 0.80, 1.82 | 17.9 8.5 11.7 | 2136 |
| 376 | 3.25, 3.27 | 3.45, 0.12 | 1.49, 1.05 | 17.2 9.0 4.6 | 1993 |
| 380 | 2.37, 1.86 | 3.57, 0.11 | 2.03, 0.69 | 10.0 9.5 4.2 | 1332 |
| 384 | 2.71, 0.96 | 3.68, 0.11 | 2.46, 0.50 | 7.4 9.9 5.3 | 763 |
| 388 | 3.12, 0.58 | 3.79, 0.10 | 2.79, 0.38 | 8.1 10.3 6.5 | 493 |
| 392 | 3.44, 0.40 | 3.89, 0.09 | 3.07, 0.31 | 9.1 10.7 7.6 | 357 |
| 396 | 3.70, 0.30 | 3.98, 0.09 | 3.30, 0.25 | 10.1 11.1 8.5 | 280 |
| 400 | 3.91, 0.23 | 4.07, 0.08 | 3.50, 0.22 | 10.8 11.4 9.2 | 231 |
| 404 | 4.08, 0.19 | 4.16, 0.08 | 3.67, 0.19 | 11.5 11.7 9.9 | 196 |
| 408 | 4.24, 0.16 | 4.24, 0.07 | 3.82, 0.17 | 12.0 12.0 10.5 | 171 |
| 412 | 4.37, 0.14 | 4.32, 0.07 | 3.96, 0.15 | 12.5 12.3 11.0 | 152 |
| 416 | 4.49, 0.13 | 4.39, 0.07 | 4.09, 0.13 | 12.9 12.5 11.4 | 137 |
| 420 | 4.59, 0.11 | 4.46, 0.06 | 4.20, 0.12 | 13.2 12.8 11.9 | 125 |
| 424 | 4.69, 0.10 | 4.53, 0.06 | 4.30, 0.11 | 13.6 13.0 12.2 | 115 |
| 428 | 4.78, 0.09 | 4.59, 0.06 | 4.40, 0.10 | 13.9 13.2 12.6 | 106 |
| 432 | 4.86, 0.09 | 4.65, 0.06 | 4.49, 0.09 | 14.1 13.4 12.9 | 98.6 |
| 436 | 4.94, 0.08 | 4.71, 0.05 | 4.57, 0.09 | 14.4 13.6 13.2 | 92.2 |
| 440 | 5.01, 0.07 | 4.77, 0.05 | 4.65, 0.08 | 14.6 13.8 13.4 | 86.5 |

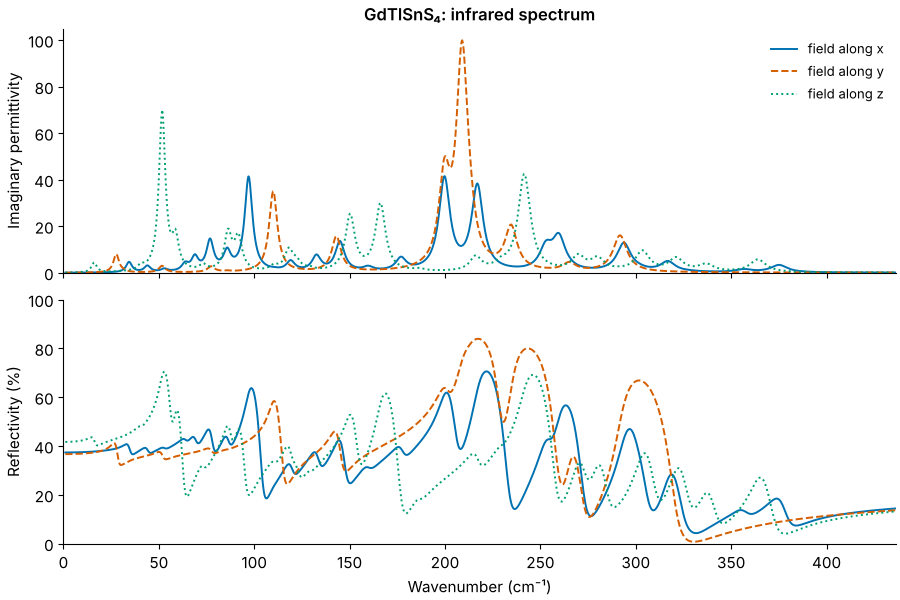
The imaginary permittivity (top) and the reflectivity at normal incidence (bottom) of polymorph S1 of GdTlSnS4, for light polarised along each Cartesian axis. Each line has an assumed width of 3 cm⁻¹ plus 2% of its frequency.

Without damping, the widest bands of negative permittivity are 217–233 cm⁻¹ along x; 292–320 cm⁻¹ along y; 242–258 cm⁻¹ along z.

## Error bars

The whole strength is 2986 ± 1 km/mol per formula unit. Worked out again, it changes by 0.9 with the field's response from the other k-mesh.

The error bars are numerical, and rounded up. They leave out the functional's own error, which is usually the larger, and all effects of temperature.

## Limits

Widths are assumed. Overtones, combinations, free carriers and the shifts that a powder's grains cause are left out.
